# Isotope shifts of the vibrations: LuTa3SeBr22, polymorph S2

The nominal charges in LuTa3SeBr22 are Lu +3, Ta +5, Se +4 and Br -1.

The modes are from r²SCAN+rVV10, in our DFT code.

Changing an isotope changes the masses and leaves the force constants alone, so the shifts show which atoms each line belongs to. The dynamical matrix was built again from the force constants that were calculated for the vibrations at Γ, with each of the elements below in turn given another mass, and modes were paired by the overlap of their eigenvectors. A star marks a pair whose squared overlap is under 0.7, where the new mass mixes neighbouring modes and the shift means little. The masses are physical constants.

| Element | Usual mass (amu) | Substituted mass (amu) |
| --- | --- | --- |
| Se | 78.971 | 81.917 |
| Br | 79.904 | 80.916 |

| cm⁻¹ | Symmetry | Se's share (%), and shift with ⁸²Se (cm⁻¹) | Br's share (%), and shift with ⁸¹Br (cm⁻¹) |
| --- | --- | --- | --- |
| 17.6 | A | 4, -0.01 | 68, -0.08 |
| 19.1 | A | 4, -0.01 | 72, -0.09 |
| 20.8 | A | 0, 0.00 | 71, -0.09 |
| 22.2 | A | 3, -0.01 | 74, -0.10 |
| 29.7 | A | 2, -0.01 | 68, -0.13 |
| 30.2 | A | 2, -0.01 | 69, -0.13 |
| 36.7 | A | 0, 0.00 | 68, -0.16 |
| 39.4 | A | 3, -0.02 | 81, -0.20 |
| 43.8 | A | 1, -0.01 | 93, -0.26 |
| 45.0 | A | 0, 0.00 | 97, -0.27 |
| 46.1 | A | 2, -0.02 | 86, -0.25 |
| 47.8 | A | 7, -0.07 | 80, -0.24 |
| 49.6 | A | 1, -0.01 | 92, -0.29 |
| 50.8 | A | 0, 0.00 | 94, -0.30 |
| 52.6 | A | 1, -0.01 | 98, -0.32 |
| 53.9 | A | 1, -0.01 | 97, -0.33 |
| 55.3 | A | 0, 0.00 | 96, -0.33 |
| 57.3 | A | 0, 0.00 | 98, -0.35 |
| 59.6 | A | 1, -0.01 | 89, -0.33 |
| 64.1 | A | 0, 0.00 | 96, -0.39 |
| 67.6 | A | 0, 0.00 | 81, -0.35 |
| 68.3 | A | 0, 0.00 | 76, -0.33 |
| 72.3 | A | 0, 0.00 | 82, -0.37 |
| 73.9 | A | 0, 0.00 | 92, -0.43 |
| 75.4 | A | 2, -0.02 | 81, -0.38 |
| 77.5 | A | 1, -0.02 | 80, -0.39 |
| 80.3 | A | 1, -0.01 | 96, -0.48 |
| 82.9 | A | 0, 0.00 | 93, -0.48 |
| 84.0 | A | 1, -0.01 | 89, -0.47 |
| 87.3 | A | 1, -0.01 | 72, -0.40 |
| 88.7 | A | 1, -0.01 | 92, -0.51 |
| 88.9 | A | 4, -0.07 | 85, -0.48 |
| 89.9 | A | 7, -0.11 | 82, -0.46 |
| 93.7 | A | 2, -0.03 | 86, -0.51 |
| 95.0 | A | 1, -0.01 | 83, -0.49 |
| 101.8 | A | 1, -0.02 | 75, -0.48 |
| 103.5 | A | 4, -0.08 | 85, -0.55 |
| 106.3 | A | 4, -0.09 | 88, -0.59 |
| 108.0 | A | 1, -0.02 | 73, -0.49 |
| 110.9 | A | 0, 0.00 | 80, -0.56 |
| 111.9 | A | 1, -0.02 | 89, -0.63 |
| 112.9 | A | 2, -0.05 | 81, -0.61 |
| 113.0 | A | 1, -0.01 | 73, -0.48 |
| 115.1 | A | 0, -0.01 | 89, -0.64 |
| 116.0 | A | 0, 0.00 | 83, -0.60 |
| 117.7 | A | 0, -0.01 | 97, -0.72 |
| 121.0 | A | 6, -0.13 | 91, -0.69 |
| 125.4 | A | 19, -0.45 | 78, -0.62 |
| 126.2 | A | 1, -0.01 | 99, -0.78 |
| 127.9 | A | 2, -0.05 | 94, -0.76 |
| 128.6 | A | 7, -0.16 | 91, -0.73 |
| 135.1 | A | 0, 0.00 | 98, -0.83 |
| 143.6 | A | 0, 0.00 | 84, -0.76 |
| 145.8 | A | 5, -0.14 | 91, -0.84 |
| 151.0 | A | 0, 0.00 | 100, -0.95 |
| 151.2 | A | 1, -0.02 | 96, -0.91 |
| 154.1 | A | 4, -0.12 | 92, -0.89 |
| 163.0 | A | 1, -0.02 | 91, -0.93 |
| 164.5 | A | 5, -0.14 | 79, -0.82 |
| 166.4 | A | 0, 0.00 | 96, -1.01 |
| 170.5 | A | 0, -0.01 | 95, -1.02 |
| 177.3 | A | 2, -0.08 | 68, -0.76 |
| 183.8 | A | 0, -0.01 | 72, -0.83 |
| 205.5 | A | 56, -2.08 | 34, -0.43 |
| 214.3 | A | 1, -0.05 | 80, -1.08 |
| 219.2 | A | 1, -0.06 | 85, -1.17 |
| 220.6 | A | 0, 0.00 | 86, -1.20 |
| 231.5 | A | 14, -0.88 | 63, -0.92 |
| 232.3 | A | 3, -0.08 | 63, -0.91 |
| 235.6 | A | 11, 0.23* | 60, -0.90 |
| 236.3 | A | 31, -1.78* | 50, -0.72 |
| 241.6 | A | 29, -1.28 | 67, -1.02 |
| 248.4 | A | 0, -0.02 | 73, -1.13 |
| 249.6 | A | 1, -0.02 | 70, -1.10 |
| 254.8 | A | 5, -0.25 | 68, -1.07 |
| 258.7 | A | 13, -0.53 | 66, -1.06 |
| 262.8 | A | 0, 0.00 | 75, -1.23 |
| 264.6 | A | 2, -0.09 | 71, -1.18 |

For a small change of mass, or a mode that the element dominates, and unless the mode mixes with a near one of its own symmetry, a shift is close to ω[√(1 − s(1 − m/m′)) − 1], where m and m′ are the two masses and s is the element's share of the kinetic energy. That is exact for a diatomic molecule, and for any mode to first order in the change of mass. For the mode at 205 cm⁻¹ (A) with ⁸²Se that is 205.5 × [√(1 − 0.565 × 0.0360) − 1] = -2.10 cm⁻¹, against -2.08 from the whole matrix. The shifts are harmonic, and leave out the change of volume and the disorder of a mixture of isotopes.

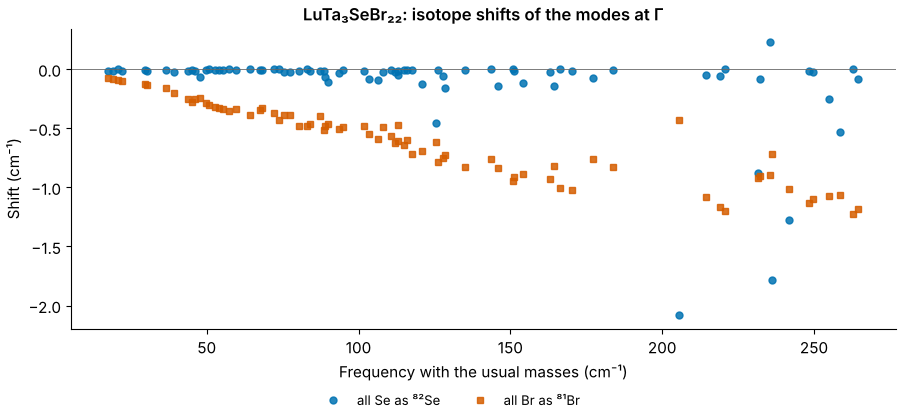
How far each real mode at Γ of polymorph S2 of LuTa3SeBr22 moves when all atoms of one element are given another isotope's mass.

Further known sources of error: a numerical error that none of the above covers.
